# Band edges against the vacuum: Ce3Tl2Zn2O9, polymorph S1

The nominal charges in Ce3Tl2Zn2O9 are Ce +4, Tl +1, Zn +2 and O -2.

## Set-up

The slabs are cut from polymorph S1, as DFT relaxed it. The slabs are those of the surface energies, with the same indices.

A crystal's levels have no zero of their own, so a slab ties them to the vacuum. A thin slab's own levels are moved by its faces and by confinement, so the crystal's edges are carried into it instead, by the potential at the cores of the atoms in its middle. The ionisation energy runs from the valence top to the vacuum, and the electron affinity from the conduction bottom. Both depend on the face, through its dipole.

## The crystal

In r²SCAN+rVV10 on a 3×3×2 mesh, VASP printed the potential at each atom's core, and the levels at the k-points of the two edges:

```
 average (electrostatic) potential at core
       1-118.5168       2-118.5946       3-118.8477       4-118.5519       5-118.6733
       6-118.5983       7-118.4986       8-118.6525       9-118.7719      10-118.7922
      11-118.7687      12-118.7511      13-118.5002      14-118.9037      15-118.7712
      16-118.7724      17-118.6394      18-118.6398      19-118.5316      20-118.4732
      21-118.5168      22-118.6179      23-118.5119      24-118.5954      25-118.6334
      26-118.5871      27-118.8447      28-118.6037      29-118.8320      30-118.5993
      31-118.8865      32-118.7380      33-118.8872      34-118.6043      35-118.6787
      36-118.5210      37 -67.5695      38 -67.6815      39 -67.6862      40 -67.5237
      41 -67.7589      42 -67.6727      43 -67.3181      44 -67.5882      45 -88.9605
      46 -89.0143      47 -88.7944      48 -88.6076      49 -88.7522      50 -89.0769
      51 -89.0043      52 -88.9429      53 -88.7130      54 -88.9103      55 -88.8056
      56 -88.4549      57 -53.3666      58 -53.8481      59 -53.6883      60 -53.4171
      61 -53.2118      62 -53.2470      63 -53.7880      64 -53.5951

 k-point     3 :       0.0000    0.3333    0.0000
  band No.  band energies     occupation 
    286       3.8815      2.00000
    287       4.2252      2.00000
    288       4.3464      2.00000
    289       5.3431      0.00000
    290       5.3713      0.00000
    291       5.3825      0.00000

 k-point     1 :       0.0000    0.0000    0.0000
  band No.  band energies     occupation 
    286       3.8079      2.00000
    287       4.0308      2.00000
    288       4.1484      2.00000
    289       5.3202      0.00000
    290       5.3483      0.00000
    291       5.3620      0.00000
```

The highest filled level is 4.346 eV and the lowest empty one 5.320, on the crystal's own zero. The earlier run of this state, which is given with its DFT results, found on its k-mesh a top 0.000 eV above this one, so at 4.346 eV, and a gap of 0.953. The crystal's edges here are those of a k-mesh, which misses the true ones. The band structure's fine path has a gap of 0.90 eV, 6% narrower. With its edges, each ionisation energy is lower by 0.06 eV and each affinity unchanged, which the ± leaves out. Any levels shifted by HSE06, and the barriers, move with them.

## The (001) face

The slab has 64 atoms in 1 repeat of the crystal, and as cut is 14.9 Å thick. No thicker one was run in DFT.

This is VASP's electrostatic energy of an electron, averaged over planes, on the slab's own zero. Each pair is a height above the slab's middle in Å and the energy in eV.

```
−14.74 4.666; −14.24 4.667; −13.74 4.667; −13.24 4.667; −12.74 4.667; −12.24 4.667; −11.74 4.666; −11.24 4.666; −10.74 4.664; −10.24 4.659; −9.74 4.637; −9.24 4.553; −8.74 4.216; −8.24 2.907; −7.74 0.668; −7.24 −0.928; −6.74 −2.806; −6.24 −2.224; −5.74 0.110; −5.24 −1.170; −4.74 −1.650; −4.24 −4.918; −3.74 −5.385; −3.24 −3.897; −2.74 −9.350; −2.24 −7.661; −1.74 −3.790; −1.24 −8.548; −0.74 −3.297; −0.24 −7.903; 0.26 −9.365; 0.76 −3.847; 1.26 −7.181; 1.76 −5.126; 2.26 −5.724; 2.76 −9.902; 3.26 −5.948; 3.76 −4.240; 4.26 −5.871; 4.76 −2.004; 5.26 −1.409; 5.76 −0.346; 6.26 −1.860; 6.76 −5.832; 7.26 −1.413; 7.76 1.525; 8.26 3.368; 8.76 4.365; 9.26 4.623; 9.76 4.684; 10.26 4.697; 10.76 4.699; 11.26 4.698; 11.76 4.697; 12.26 4.696; 12.76 4.695; 13.26 4.695; 13.76 4.694; 14.26 4.694; 14.76 4.694
```

The vacuum level, read 1.5 Å from the cell's edge, is 4.667 eV below the slab and 4.694 above it. It changes by 0.001 eV over the next 0.7 Å inward.

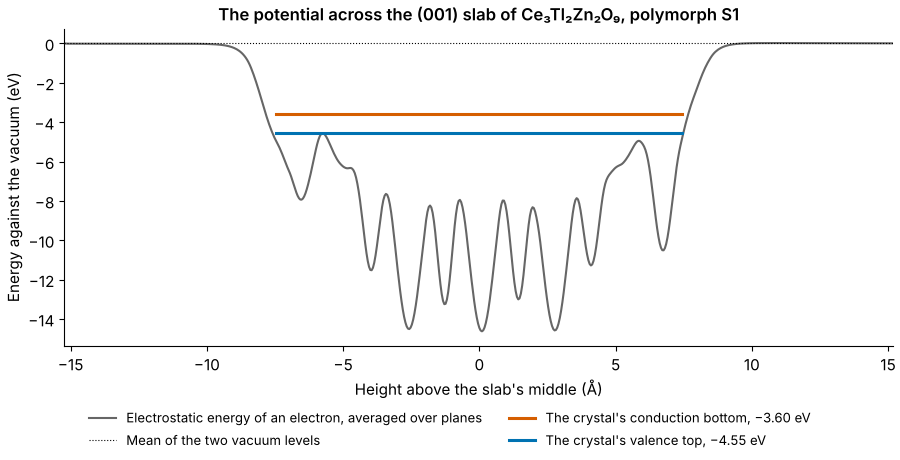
The potential across the (001) slab in r²SCAN+rVV10, with the crystal's band edges placed on it.

VASP printed the potential at each atom's core, and the levels at the k-points of the slab's highest filled one and its lowest empty one:

```
 average (electrostatic) potential at core
       1-122.7542       2-122.5226       3-122.5515       4-122.7106       5-122.7458
       6-122.7387       7-122.7266       8-122.7492       9-122.7575      10-122.7952
      11-122.9763      12-122.9918      13-122.9655      14-123.0032      15-122.8289
      16-122.8645      17-123.0485      18-123.1077      19-122.9946      20-122.9420
      21-122.9526      22-123.0644      23-123.1286      24-123.1065      25-122.8716
      26-122.8702      27-122.8368      28-122.7022      29-122.8599      30-122.7670
      31-122.6968      32-122.7609      33-122.7150      34-122.6957      35-122.3115
      36-122.6487      37 -71.9888      38 -71.6384      39 -71.8158      40 -71.7611
      41 -71.8473      42 -71.8404      43 -71.5791      44 -72.1297      45 -93.2127
      46 -92.9591      47 -92.9458      48 -92.6106      49 -93.2167      50 -93.2042
      51 -93.1669      52 -93.1523      53 -93.1050      54 -92.9121      55 -93.0178
      56 -92.8907      57 -58.6240      58 -57.7427      59 -57.7288      60 -57.4718
      61 -57.4154      62 -57.9580      63 -57.8912      64 -58.2379

 k-point     4 :       0.3333    0.3333    0.0000
  band No.  band energies     occupation 
    286      -0.3644      2.00000
    287      -0.2558      2.00000
    288      -0.0029      2.00000
    289       1.1885      0.00000
    290       1.2028      0.00000
    291       1.2123      0.00000

 k-point     1 :       0.0000    0.0000    0.0000
  band No.  band energies     occupation 
    286      -0.4072      2.00000
    287      -0.3027      2.00000
    288      -0.2045      2.00000
    289       1.1331      0.00000
    290       1.1468      0.00000
    291       1.1618      0.00000
```

The potential at each atom's core, in eV, is compared with that at the same site of the crystal. The atoms marked as inner give the shift between the two zeros, and the others show how far the face's influence reaches.

| Atom | Height (Å) | In the slab | In the crystal | Shift | Inner |
| --- | --- | --- | --- | --- | --- |
| Tl 58 | −7.41 | −57.743 | −53.788 | −3.955 |  |
| Tl 59 | −7.33 | −57.729 | −53.417 | −4.312 |  |
| Tl 57 | −7.00 | −58.624 | −53.848 | −4.776 |  |
| O 1 | −6.79 | −122.754 | −118.848 | −3.906 |  |
| O 2 | −6.40 | −122.523 | −118.633 | −3.889 |  |
| O 3 | −6.35 | −122.552 | −118.673 | −3.878 |  |
| Zn 37 | −6.00 | −71.989 | −67.759 | −4.230 |  |
| Tl 60 | −5.35 | −57.472 | −53.247 | −4.225 |  |
| Zn 38 | −4.87 | −71.638 | −67.570 | −4.069 |  |
| Zn 40 | −4.76 | −71.761 | −67.681 | −4.080 |  |
| Zn 39 | −4.71 | −71.816 | −67.673 | −4.143 |  |
| O 4 | −4.14 | −122.711 | −118.499 | −4.212 |  |
| O 5 | −4.09 | −122.746 | −118.552 | −4.194 |  |
| O 6 | −4.03 | −122.739 | −118.598 | −4.140 |  |
| O 7 | −3.92 | −122.727 | −118.517 | −4.210 |  |
| O 8 | −3.91 | −122.749 | −118.512 | −4.237 |  |
| O 9 | −3.76 | −122.757 | −118.618 | −4.140 |  |
| O 10 | −3.76 | −122.795 | −118.595 | −4.200 |  |
| Ce 45 | −2.68 | −93.213 | −89.077 | −4.136 |  |
| Ce 46 | −2.58 | −92.959 | −88.794 | −4.165 | yes |
| Ce 47 | −2.58 | −92.946 | −88.713 | −4.233 | yes |
| Ce 48 | −2.49 | −92.611 | −88.455 | −4.156 | yes |
| O 11 | −1.37 | −122.976 | −118.772 | −4.204 | yes |
| O 12 | −1.36 | −122.992 | −118.772 | −4.220 | yes |
| O 13 | −1.36 | −122.966 | −118.792 | −4.173 | yes |
| O 14 | −1.32 | −123.003 | −118.771 | −4.232 | yes |
| O 15 | −1.25 | −122.829 | −118.604 | −4.225 | yes |
| O 16 | −1.25 | −122.865 | −118.604 | −4.261 | yes |
| O 17 | −1.09 | −123.049 | −118.845 | −4.204 | yes |
| O 18 | −1.07 | −123.108 | −118.887 | −4.220 | yes |
| Ce 49 | 0.01 | −93.217 | −89.014 | −4.202 | yes |
| Ce 50 | 0.09 | −93.204 | −89.004 | −4.200 | yes |
| Ce 51 | 0.09 | −93.167 | −88.960 | −4.206 | yes |
| Ce 52 | 0.18 | −93.152 | −88.943 | −4.209 | yes |
| O 19 | 1.32 | −122.995 | −118.738 | −4.257 | yes |
| O 20 | 1.35 | −122.942 | −118.751 | −4.191 | yes |
| O 21 | 1.37 | −122.953 | −118.769 | −4.184 | yes |
| O 22 | 1.38 | −123.064 | −118.832 | −4.232 | yes |
| O 23 | 1.40 | −123.129 | −118.904 | −4.225 | yes |
| O 24 | 1.42 | −123.106 | −118.886 | −4.220 | yes |
| O 25 | 1.63 | −122.872 | −118.639 | −4.232 | yes |
| O 26 | 1.70 | −122.870 | −118.599 | −4.271 | yes |
| Ce 55 | 2.75 | −93.018 | −88.806 | −4.212 |  |
| Ce 54 | 2.76 | −92.912 | −88.752 | −4.160 |  |
| Ce 53 | 2.77 | −93.105 | −88.910 | −4.195 |  |
| Ce 56 | 2.82 | −92.891 | −88.608 | −4.283 |  |
| O 28 | 3.96 | −122.702 | −118.595 | −4.108 |  |
| O 27 | 4.01 | −122.837 | −118.679 | −4.158 |  |
| O 29 | 4.01 | −122.860 | −118.653 | −4.207 |  |
| O 30 | 4.08 | −122.767 | −118.587 | −4.180 |  |
| O 31 | 4.11 | −122.697 | −118.500 | −4.197 |  |
| O 32 | 4.18 | −122.761 | −118.473 | −4.288 |  |
| O 33 | 4.53 | −122.715 | −118.532 | −4.183 |  |
| Zn 41 | 4.84 | −71.847 | −67.686 | −4.161 |  |
| Zn 42 | 4.88 | −71.840 | −67.524 | −4.317 |  |
| Zn 43 | 5.13 | −71.579 | −67.318 | −4.261 |  |
| Tl 61 | 5.68 | −57.415 | −53.367 | −4.049 |  |
| Tl 62 | 6.44 | −57.958 | −53.688 | −4.270 |  |
| O 35 | 6.68 | −122.311 | −118.521 | −3.790 |  |
| O 34 | 6.73 | −122.696 | −118.640 | −4.056 |  |
| O 36 | 6.79 | −122.649 | −118.517 | −4.132 |  |
| Zn 44 | 6.80 | −72.130 | −67.588 | −4.541 |  |
| Tl 64 | 7.15 | −58.238 | −53.595 | −4.643 |  |
| Tl 63 | 7.49 | −57.891 | −53.212 | −4.679 |  |

The 23 inner atoms' mean shift is −4.214 eV, with a scatter of 0.026 about a slope that, if it went on, would drop 0.05 eV from the middle to a side.

So the crystal's valence top lies at 4.346 + (−4.214) = 0.132 eV on the slab's zero. The ionisation energy is 4.681 − (0.132) = 4.549 eV, as the mean of 4.54 below and 4.56 above. The electron affinity is that less the gap, 4.549 − 0.953 = 3.596 eV.

At each point of the relaxation the driver returned the mean vacuum level and the held cores' mean potential, in eV.

| Point | Vacuum | Cores | Difference |
| --- | --- | --- | --- |
| 1 | 4.614 | −113.764 | 118.378 |
| 2 | 4.671 | −113.861 | 118.532 |
| 3 | 4.657 | −113.841 | 118.498 |
| 4 | 4.680 | −113.868 | 118.548 |

For both energies the error in eV is 0.026 for the inner cores' scatter, 0.055 for the field inside and 0.050 for the last step of the relaxation, which combine as √(0.026² + 0.055² + 0.050²) = 0.079. The slab's highest filled level lies 0.13 eV below the crystal's valence top. Within the atoms' spheres it is 57% O p, 24% Tl s and 8% Zn d, with 78% on the 27% of the atoms that lie within 2.5 Å of the outermost. The slab's lowest empty level lies 0.05 eV above the crystal's conduction bottom. Within the atoms' spheres it is 99% Ce f, with under 1% on the 27% of the atoms that lie within 2.5 Å of the outermost.

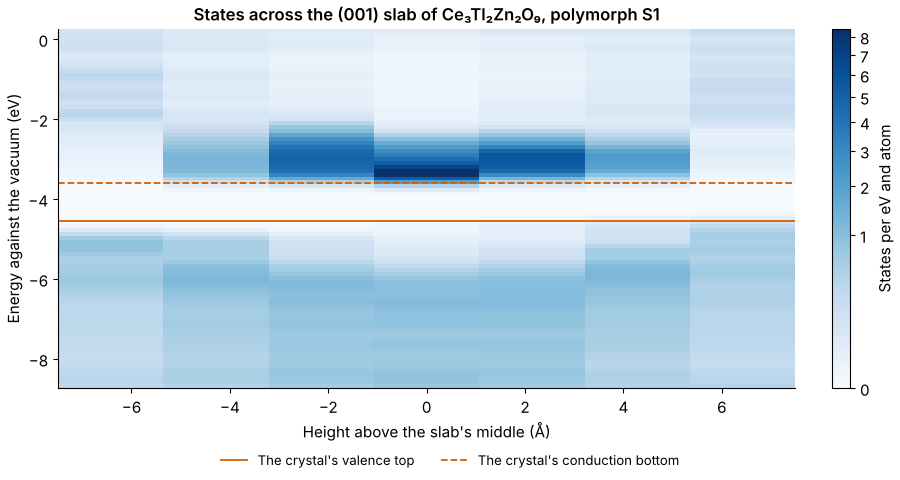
The density of states in slices across the (001) slab in r²SCAN+rVV10, counting only what lies within the atoms' spheres, with each atom shared between its two nearest slices. It comes from a 3×3×1 mesh with each level broadened by a Gaussian of 0.1 eV, so edges are blurred and a wide band can show false dips. The colour scale is stretched at its low end, so that faint states show.

These are the states per eV and atom near the edges, by slices of height in Å. Energies are in eV from the crystal's valence top.

| Energy | −7.5 to −5.4 | −5.4 to −3.2 | −3.2 to −1.1 | −1.1 to 1.1 | 1.1 to 3.2 | 3.2 to 5.4 | 5.4 to 7.5 |
| --- | --- | --- | --- | --- | --- | --- | --- |
| −2.33 | 0.337 | 0.617 | 0.801 | 0.912 | 0.899 | 0.661 | 0.372 |
| −2.13 | 0.341 | 0.697 | 0.958 | 1.037 | 1.053 | 0.764 | 0.477 |
| −1.93 | 0.422 | 0.811 | 1.012 | 1.014 | 1.054 | 0.836 | 0.521 |
| −1.73 | 0.585 | 0.976 | 1.045 | 0.987 | 1.028 | 0.951 | 0.495 |
| −1.53 | 0.755 | 1.184 | 1.101 | 0.946 | 1.017 | 1.100 | 0.544 |
| −1.33 | 0.664 | 1.103 | 0.842 | 0.622 | 0.801 | 1.219 | 0.677 |
| −1.13 | 0.629 | 0.987 | 0.545 | 0.319 | 0.473 | 1.104 | 0.642 |
| −0.93 | 0.532 | 0.575 | 0.221 | 0.099 | 0.175 | 0.634 | 0.479 |
| −0.73 | 0.898 | 0.630 | 0.184 | 0.059 | 0.139 | 0.643 | 0.660 |
| −0.53 | 0.895 | 0.570 | 0.139 | 0.024 | 0.044 | 0.197 | 0.538 |
| −0.33 | 0.280 | 0.125 | 0.030 | 0.008 | 0.030 | 0.148 | 0.611 |
| −0.13 | 0.003 | 0.001 | 0.000 | 0.003 | 0.019 | 0.091 | 0.311 |
| 0.07 | 0.000 | 0.000 | 0.000 | 0.000 | 0.001 | 0.007 | 0.026 |
| 0.27 | 0.000 | 0.000 | 0.000 | 0.000 | 0.000 | 0.000 | 0.000 |
| 0.47 | 0.000 | 0.000 | 0.000 | 0.000 | 0.000 | 0.000 | 0.000 |
| 0.67 | 0.000 | 0.000 | 0.000 | 0.001 | 0.000 | 0.000 | 0.000 |
| 0.87 | 0.000 | 0.029 | 0.096 | 0.437 | 0.067 | 0.018 | 0.000 |
| 1.07 | 0.003 | 0.486 | 1.661 | 5.380 | 1.296 | 0.405 | 0.003 |
| 1.27 | 0.006 | 1.169 | 4.210 | 8.477 | 4.575 | 1.606 | 0.009 |
| 1.47 | 0.010 | 1.213 | 4.782 | 5.279 | 5.508 | 2.038 | 0.019 |
| 1.67 | 0.017 | 1.218 | 4.901 | 3.502 | 5.772 | 2.213 | 0.038 |
| 1.87 | 0.026 | 0.925 | 3.930 | 2.193 | 3.259 | 1.283 | 0.036 |
| 2.07 | 0.042 | 0.600 | 2.579 | 0.986 | 1.374 | 0.548 | 0.023 |
| 2.27 | 0.077 | 0.269 | 1.107 | 0.156 | 0.407 | 0.178 | 0.028 |
| 2.47 | 0.109 | 0.116 | 0.402 | 0.022 | 0.044 | 0.050 | 0.128 |
| 2.67 | 0.386 | 0.095 | 0.072 | 0.009 | 0.033 | 0.067 | 0.228 |
| 2.87 | 0.180 | 0.040 | 0.022 | 0.006 | 0.038 | 0.078 | 0.264 |
| 3.07 | 0.253 | 0.054 | 0.022 | 0.004 | 0.019 | 0.041 | 0.169 |
| 3.27 | 0.228 | 0.049 | 0.018 | 0.003 | 0.017 | 0.050 | 0.269 |

## The hybrid's correction

A semilocal functional usually puts a crystal's filled levels too high and its gap too narrow. The effect of the hybrid HSE06 is found on a thin slab of 64 atoms cut on (001) and relaxed in PET-MAD, and on the crystal. Each is run in both functionals at one geometry, cutoff (500 eV) and mesh, so that those errors cancel. The slab gives the move of the valence top against the vacuum, and the crystal the change of the gap.

The thin slab in r²SCAN+rVV10, with its cycles, its levels at the two edges and its planar average:

```
       N       E                     dE             d eps       ncg     rms          rms(c)
DAV:   1    -0.122400727924E+04   -0.12240E+04   -0.16971E-02  1290   0.192E+00    0.955E-01
DAV:   2    -0.122400378454E+04    0.34947E-02   -0.17323E-02  1245   0.614E-01    0.715E-01
DAV:   3    -0.122400228905E+04    0.14955E-02   -0.22252E-03  1260   0.223E-01    0.383E-01
DAV:   4    -0.122400163537E+04    0.65368E-03   -0.13605E-03  1410   0.131E-01    0.293E-01
DAV:   5    -0.122400058555E+04    0.10498E-02   -0.43918E-04  1215   0.250E-01    0.275E-01
DAV:   6    -0.122399946641E+04    0.11191E-02   -0.16078E-03  1320   0.453E-01    0.257E-01
DAV:   7    -0.122399969475E+04   -0.22833E-03   -0.19010E-03  1230   0.110E-01    0.115E-01
DAV:   8    -0.122399964366E+04    0.51081E-04   -0.10153E-04   900   0.447E-02    0.819E-02
DAV:   9    -0.122399954567E+04    0.97991E-04   -0.23297E-05   645   0.437E-02    0.608E-02
DAV:  10    -0.122399932368E+04    0.22199E-03   -0.34600E-04   945   0.178E-01    0.519E-02
DAV:  11    -0.122399933070E+04   -0.70159E-05   -0.28026E-04  1125   0.469E-02    0.530E-02
DAV:  12    -0.122399934672E+04   -0.16026E-04   -0.84258E-06   495   0.165E-02
   1 F= -.12239993E+04 E0= -.12239993E+04  d E =-.468819-116

 k-point     1 :       0.0000    0.0000    0.0000
  band No.  band energies     occupation 
    286      -0.3965      2.00000
    287      -0.2936      2.00000
    288      -0.1875      2.00000
    289       1.2817      0.00000
    290       1.2960      0.00000
    291       1.3231      0.00000

−14.74 4.630; −14.24 4.630; −13.74 4.631; −13.24 4.632; −12.74 4.632; −12.24 4.633; −11.74 4.634; −11.24 4.634; −10.74 4.633; −10.24 4.629; −9.74 4.612; −9.24 4.545; −8.74 4.274; −8.24 3.158; −7.74 0.775; −7.24 −0.998; −6.74 −3.017; −6.24 −2.392; −5.74 0.058; −5.24 −1.214; −4.74 −1.581; −4.24 −4.705; −3.74 −5.396; −3.24 −3.851; −2.74 −9.261; −2.24 −7.556; −1.74 −3.698; −1.24 −8.472; −0.74 −3.217; −0.24 −7.818; 0.26 −9.280; 0.76 −3.764; 1.26 −7.104; 1.76 −5.037; 2.26 −5.627; 2.76 −9.816; 3.26 −5.876; 3.76 −4.256; 4.26 −5.743; 4.76 −1.888; 5.26 −1.285; 5.76 −0.178; 6.26 −1.537; 6.76 −5.495; 7.26 −1.343; 7.76 1.201; 8.26 2.991; 8.76 4.197; 9.26 4.505; 9.76 4.577; 10.26 4.594; 10.76 4.597; 11.26 4.597; 11.76 4.595; 12.26 4.594; 12.76 4.593; 13.26 4.592; 13.76 4.591; 14.26 4.591; 14.76 4.590
```

The crystal in r²SCAN+rVV10:

```
       N       E                     dE             d eps       ncg     rms          rms(c)
DAV:   1    -0.122763653517E+04   -0.12276E+04   -0.32487E-04  1215   0.475E-02    0.703E-02
DAV:   2    -0.122763653406E+04    0.11147E-05   -0.21560E-05   585   0.256E-02    0.685E-02
DAV:   3    -0.122763653224E+04    0.18211E-05   -0.85631E-06   435   0.129E-02    0.654E-02
DAV:   4    -0.122763652882E+04    0.34225E-05   -0.44761E-06   435   0.394E-02    0.403E-02
DAV:   5    -0.122763652652E+04    0.22947E-05   -0.67134E-06   435   0.261E-02
   1 F= -.12276365E+04 E0= -.12276365E+04  d E =-.228552E-20

 k-point     1 :       0.0000    0.0000    0.0000
  band No.  band energies     occupation 
    286       3.8255      2.00000
    287       4.0609      2.00000
    288       4.1764      2.00000
    289       5.3607      0.00000
    290       5.3810      0.00000
    291       5.4061      0.00000
```

The thin slab in HSE06, with its cycles, its levels at the two edges and its planar average:

```
       N       E                     dE             d eps       ncg     rms          rms(c)
DAV:   1    -0.525218202014E+03   -0.52522E+03   -0.16413E-03  1260   0.155E-01    0.185E-01
DAV:   2    -0.525217702801E+03    0.49921E-03   -0.42171E-04  1260   0.980E-02    0.232E-01
DAV:   3    -0.525217752486E+03   -0.49685E-04   -0.21081E-04  1380   0.363E-02    0.559E-02
DAV:   4    -0.525217768064E+03   -0.15578E-04   -0.44852E-05  1200   0.182E-02    0.377E-02
DAV:   5    -0.525217766745E+03    0.13191E-05   -0.73382E-06   720   0.161E-02
   1 F= -.52521777E+03 E0= -.52521777E+03  d E =-.172468E-93

 k-point     1 :       0.0000    0.0000    0.0000
  band No.  band energies     occupation 
    286      -0.8775      2.00000
    287      -0.7003      2.00000
    288      -0.5679      2.00000
    289       1.9788      0.00000
    290       1.9950      0.00000
    291       2.0247      0.00000

−14.74 4.615; −14.24 4.615; −13.74 4.615; −13.24 4.615; −12.74 4.615; −12.24 4.615; −11.74 4.614; −11.24 4.614; −10.74 4.613; −10.24 4.609; −9.74 4.591; −9.24 4.523; −8.74 4.253; −8.24 3.145; −7.74 0.805; −7.24 −0.921; −6.74 −2.932; −6.24 −2.320; −5.74 0.122; −5.24 −1.117; −4.74 −1.433; −4.24 −4.552; −3.74 −5.315; −3.24 −3.922; −2.74 −9.467; −2.24 −7.727; −1.74 −3.740; −1.24 −8.411; −0.74 −3.259; −0.24 −8.021; 0.26 −9.539; 0.76 −3.893; 1.26 −7.088; 1.76 −5.041; 2.26 −5.756; 2.76 −10.036; 3.26 −5.993; 3.76 −4.229; 4.26 −5.616; 4.76 −1.737; 5.26 −1.170; 5.76 −0.091; 6.26 −1.443; 6.76 −5.361; 7.26 −1.233; 7.76 1.261; 8.26 3.008; 8.76 4.194; 9.26 4.503; 9.76 4.577; 10.26 4.595; 10.76 4.599; 11.26 4.601; 11.76 4.601; 12.26 4.601; 12.76 4.601; 13.26 4.601; 13.76 4.601; 14.26 4.601; 14.76 4.601
```

The crystal in HSE06:

```
       N       E                     dE             d eps       ncg     rms          rms(c)
DAV:   1    -0.526760706469E+03   -0.52676E+03   -0.10488E-04  1320   0.265E-02    0.446E-02
DAV:   2    -0.526760707434E+03   -0.96455E-06   -0.39669E-06   720   0.827E-03    0.449E-02
DAV:   3    -0.526760707649E+03   -0.21571E-06   -0.14953E-06   600   0.614E-03    0.465E-02
DAV:   4    -0.526760706820E+03    0.82936E-06   -0.19817E-06   600   0.196E-02    0.326E-02
DAV:   5    -0.526760708311E+03   -0.14911E-05   -0.45307E-06   600   0.189E-02
   1 F= -.52676071E+03 E0= -.52676071E+03  d E =-.166507E-80

 k-point     1 :       0.0000    0.0000    0.0000
  band No.  band energies     occupation 
    286       3.4790      2.00000
    287       3.7618      2.00000
    288       3.9088      2.00000
    289       6.0467      0.00000
    290       6.0691      0.00000
    291       6.0927      0.00000
```

| eV | r²SCAN+rVV10 | HSE06 |
| --- | --- | --- |
| Slab (1×1×1): vacuum level | 4.611 | 4.608 |
| Slab: highest filled level | −0.188 | −0.568 |
| Slab: their difference | 4.799 | 5.176 |
| Crystal (1×1×1): highest filled level | 4.176 | 3.909 |
| Crystal: lowest empty level | 5.361 | 6.047 |
| Crystal: gap on that mesh | 1.185 | 2.138 |

HSE06 changes the ionisation energy by 5.176 − 4.799 = +0.377 eV, and the gap by +0.953 eV, to 1.91. The electron affinity therefore changes by −0.576 eV. These changes are applied to every face, which assumes that the thin slab's levels respond as the crystal's do. As a test, the thin slab's own gap goes from 1.470 to 2.547 eV, a change that differs from the crystal's by 0.124 eV. That is taken as the error of the shift, though it tests the gap and not the valence top alone.

## The alignment

| Face | Ionisation energy, r²SCAN+rVV10 (eV) | Electron affinity (eV) | Ionisation energy, shifted by HSE06 (eV) | Electron affinity (eV) |
| --- | --- | --- | --- | --- |
| (001) | 4.55 | 3.60 | 4.93 | 3.02 |

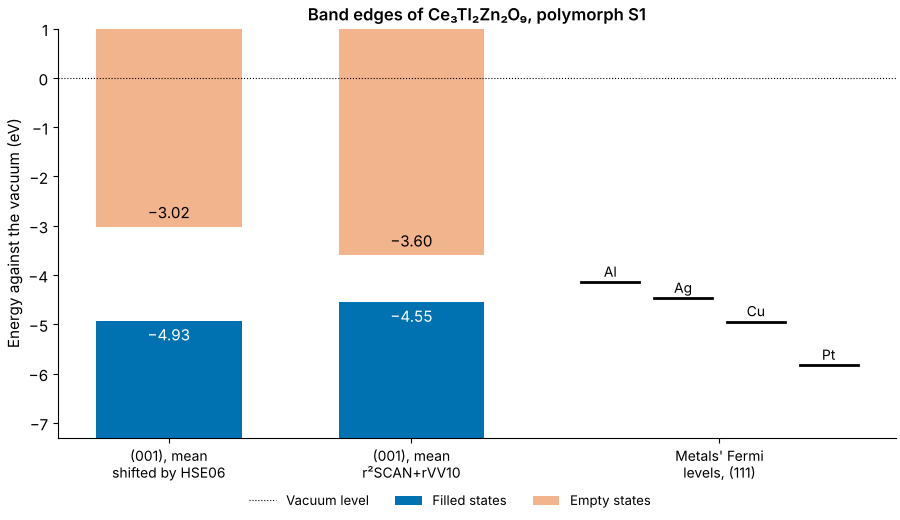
The band edges against the vacuum, face by face, beside the Fermi levels of metals as calculated in r²SCAN+rVV10. A mean is that of a slab's two unlike sides.

In r²SCAN+rVV10 the (001) slab has no state as much as 0.15 eV inside the crystal's gap, on its k-mesh.

By the Schottky–Mott rule a metal of work function Φ has a barrier of Φ less the affinity for electrons, and of the ionisation energy less Φ for holes. A negative barrier means that carriers spill in. Real interfaces have states of their own, which draw the barriers toward a common value. The metals' work functions come from (111) slabs, calculated in r²SCAN+rVV10 by the same method. For each, the Fermi level and the planar average were:

```
Al, 9 layers, 20×20×1 mesh

 E-fermi :   4.0038     XC(G=0):  -7.6679     alpha+bet : -9.9940

−14.64 8.146; −13.14 8.146; −11.64 8.032; −10.14 3.371; −8.64 −3.695; −7.14 −11.490; −5.64 3.044; −4.14 −6.661; −2.64 −9.401; −1.14 3.188; 0.36 −9.142; 1.86 −6.858; 3.36 3.047; 4.86 −11.383; 6.36 −4.547; 7.86 2.814; 9.36 −13.411; 10.86 7.278; 12.36 8.130; 13.86 8.147; 15.36 8.145
```

So Al has 8.146 − (4.004) = 4.14 eV.

```
Ag, 9 layers, 20×20×1 mesh

 E-fermi :   3.0705     XC(G=0):  -8.9833     alpha+bet : -6.3007

−15.12 7.538; −13.62 7.537; −12.12 7.489; −10.62 5.384; −9.12 −10.134; −7.62 −4.396; −6.12 2.654; −4.62 −13.264; −3.12 0.235; −1.62 −0.237; −0.12 −13.071; 1.38 2.918; 2.88 −5.026; 4.38 −9.917; 5.88 3.656; 7.38 −9.875; 8.88 −4.741; 10.38 3.585; 11.88 7.450; 13.38 7.536; 14.88 7.538
```

So Ag has 7.538 − (3.070) = 4.47 eV.

```
Cu, 10 layers, 22×22×1 mesh

 E-fermi :   1.7365     XC(G=0):  -9.4817     alpha+bet : -7.3724

−14.81 6.679; −13.31 6.674; −11.81 6.627; −10.31 4.255; −8.81 −5.879; −7.31 −8.695; −5.81 −1.137; −4.31 0.255; −2.81 −7.567; −1.31 −7.301; 0.19 0.661; 1.69 −1.623; 3.19 −9.003; 4.69 −5.147; 6.19 1.355; 7.69 −3.765; 9.19 −9.046; 10.69 5.743; 12.19 6.656; 13.69 6.675; 15.19 6.680
```

So Cu has 6.679 − (1.736) = 4.94 eV.

```
Pt, 9 layers, 20×20×1 mesh

 E-fermi :   4.3449     XC(G=0): -10.1580     alpha+bet : -9.2344

−14.69 10.172; −13.19 10.170; −11.69 10.127; −10.19 6.765; −8.69 −10.223; −7.19 −10.721; −5.69 3.965; −4.19 −12.144; −2.69 −10.215; −1.19 3.995; 0.31 −12.902; 1.81 −9.117; 3.31 3.831; 4.81 −13.684; 6.31 −8.427; 7.81 4.113; 9.31 −14.334; 10.81 9.616; 12.31 10.164; 13.81 10.171; 15.31 10.172
```

So Pt has 10.172 − (4.345) = 5.83 eV.

The barriers are those on (001), as the mean of its two sides, in the HSE06-shifted levels, whose ionisation energy is 4.93 eV and affinity 3.02 eV.

| Metal | Φ on (111) (eV) | Barrier for electrons (eV) | Barrier for holes (eV) |
| --- | --- | --- | --- |
| Al | 4.14 | 1.12 | 0.78 |
| Ag | 4.47 | 1.45 | 0.46 |
| Cu | 4.94 | 1.92 | −0.02 |
| Pt | 5.83 | 2.81 | −0.90 |

## Wall times

VASP, r²SCAN+rVV10: the crystal of 64 atoms on a 3×3×2 mesh took 121 minutes on a machine with 60 CPU cores. VASP, HSE06 and r²SCAN+rVV10 together: the crystal of 64 atoms on a 1×1×1 mesh took 162 minutes on a machine with 60 CPU cores. VASP, HSE06 and r²SCAN+rVV10 together: the thin slab of 64 atoms on a 1×1×1 mesh took 88 minutes on a machine with 60 CPU cores.

## Result

On (001), the lowest of the faces that give band edges in DFT, the ionisation energy is 4.93 ± 0.15 eV and the electron affinity 3.02 ± 0.15 eV in the HSE06-shifted levels, with a gap of 1.91 eV. These are the means of its two unlike sides. The error in eV is 0.026 for the inner cores' scatter, 0.055 for the field inside, 0.050 for the last step of the relaxation and 0.124 for the hybrid's shift, which combine as √(0.026² + 0.055² + 0.050² + 0.124²) = 0.147, and leaves out the functional's own. In r²SCAN+rVV10 they are 4.55 and 3.60 eV, which shows how much the functional matters.

By the Schottky–Mott rule, which ignores the interface's own states, the barrier for electrons from Al is 1.12 eV, and that for holes from Pt is none. Water's redox levels weren't simulated, so nothing is claimed about splitting it.

## Limits

The faces are clean and in vacuum. Water, adsorbates or another termination add dipoles, which would move these levels. Spin–orbit coupling is left out, and would move an edge that lies on a heavy element.

Further known sources of error: the PAW files or their frozen cores.
